# Infrared spectrum and reflectivity: Cs8Na8LiGaCuAgCl20, polymorph F2

The nominal charges in Cs8Na8LiGaCuAgCl20 are Cs +1, Na +1, Li +1, Ga +1, Cu +1, Ag +1 and Cl -1.

The state of this polymorph that was run is F2-1.

## The lines

A vibration absorbs infrared light if it moves charge. Its dipole p is the sum over the atoms of the Born charge times the mass-weighted eigenvector over the root of the mass. The modes are from r²SCAN+rVV10 and the Born charges from r²SCAN, both in our DFT code. A line's strength, averaged over directions, is 974.88 |p|² in km/mol of cells, with p in e/√amu. For the strongest, at 373 cm⁻¹ (A), that is 974.88 × 0.18779 = 183.1 km/mol, and the cell holds one formula unit.

| cm⁻¹ | µm | Symmetry | Strength (km/mol per formula unit) | Share of all (%) | Share along x, y, z (%) | Kinetic energy and motion |
| --- | --- | --- | --- | --- | --- | --- |
| 25.7 | 389.8 | A | 2.01 | 0.0 | 0 59 41 | Cs 52%, Cl 22% |
| 27.6 | 362.3 | A | 2.85 | 0.1 | 88 12 0 | Cs 63%, Cl 25% |
| 32.2 | 310.3 | A | 4.62 | 0.1 | 69 25 6 | Cs 55%, Cl 29% |
| 34.3 | 291.3 | A | 5.58 | 0.1 | 83 1 16 | Cs 52%, Cl 26% |
| 36.2 | 276.0 | A | 2.63 | 0.1 | 57 24 20 | Cs 61%, Cl 24% |
| 38.9 | 257.0 | A | 2.55 | 0.1 | 64 1 35 | Cs 53%, Cl 20% |
| 41.5 | 241.2 | A | 1.98 | 0.0 | 6 2 93 | Cs 68%, Cl 15% |
| 41.9 | 238.5 | A | 0.853 | 0.0 | 81 12 7 | Cs 68%, Cl 20% |
| 44.2 | 226.1 | A | 7.28 | 0.2 | 83 8 9 | Cs 62%, Cl 21% |
| 44.9 | 222.7 | A | 6.19 | 0.1 | 82 10 8 | Cs 65%, Cl 21% |
| 46.4 | 215.7 | A | 4.33 | 0.1 | 90 3 8 | Cs 77% |
| 48.6 | 205.7 | A | 1.21 | 0.0 | 41 32 28 | Cs 77% |
| 48.9 | 204.6 | A | 1.93 | 0.0 | 31 68 1 | Cs 66%, Cl 18% |
| 50.1 | 199.6 | A | 2.64 | 0.1 | 82 18 0 | Cs 79% |
| 52.3 | 191.3 | A | 2.38 | 0.1 | 36 1 63 | Cs 71%, Cl 16% |
| 52.9 | 189.1 | A | 1.14 | 0.0 | 38 59 3 | Cs 56%, Cl 16% |
| 54.1 | 184.8 | A | 2.66 | 0.1 | 62 37 1 | Cs 68% |
| 54.9 | 182.2 | A | 5.31 | 0.1 | 39 47 14 | Cs 60%, Cl 18% |
| 56.1 | 178.4 | A | 12.3 | 0.3 | 66 33 0 | Cs 62%, Cl 21% |
| 56.8 | 175.9 | A | 1.20 | 0.0 | 93 0 7 | Cs 40%, Cl 24%, Cu 17% |
| 57.8 | 173.1 | A | 11.1 | 0.2 | 17 57 25 | Cs 54%, Cl 22% |
| 59.5 | 168.1 | A | 3.14 | 0.1 | 20 44 36 | Cs 69% |
| 61.6 | 162.3 | A | 5.34 | 0.1 | 89 0 11 | Cs 62%, Cl 19% |
| 62.1 | 161.1 | A | 8.75 | 0.2 | 69 4 27 | Cs 62%, Cl 27% |
| 63.5 | 157.5 | A | 3.17 | 0.1 | 28 58 15 | Cs 45%, Cl 24% |
| 65.3 | 153.2 | A | 2.47 | 0.1 | 90 0 10 | Cs 75% |
| 67.3 | 148.6 | A | 3.16 | 0.1 | 26 0 74 | Cs 57%, Cl 16% |
| 68.1 | 146.8 | A | 5.48 | 0.1 | 53 3 44 | Cs 47%, Cl 28%, Na 15% |
| 70.5 | 141.8 | A | 13.3 | 0.3 | 85 15 0 | Cl 45%, Cs 20% |
| 72.5 | 137.9 | A | 48.4 | 1.1 | 35 24 40 | Cl 43%, Cs 28%, Na 17% |
| 74.1 | 134.9 | A | 24.5 | 0.5 | 55 0 45 | Cl 44%, Cs 24%, Ga 17% |
| 75.1 | 133.1 | A | 3.29 | 0.1 | 30 35 35 | Cl 44%, Cs 18%, Na 17% |
| 76.7 | 130.5 | A | 52.9 | 1.2 | 67 11 22 | Cl 44%, Cs 28% |
| 78.7 | 127.1 | A | 20.8 | 0.5 | 14 38 47 | Cl 46%, Na 31%, Cs 19% |
| 80.0 | 124.9 | A | 7.99 | 0.2 | 30 40 30 | Cl 37%, Na 32% |
| 81.2 | 123.1 | A | 2.79 | 0.1 | 4 89 7 | Cl 52%, Na 26% |
| 82.9 | 120.6 | A | 3.50 | 0.1 | 50 48 2 | Cl 52%, Na 27% |
| 83.9 | 119.2 | A | 66.5 | 1.5 | 54 26 20 | Cl 60%, Cs 18%, Na 17% |
| 87.1 | 114.8 | A | 52.6 | 1.2 | 5 59 36 | Cl 66% |
| 87.7 | 114.0 | A | 2.87 | 0.1 | 51 11 39 | Cl 64%, Na 17% |
| 90.2 | 110.8 | A | 9.05 | 0.2 | 9 0 91 | Cl 68% |
| 90.5 | 110.5 | A | 33.5 | 0.7 | 13 57 30 | Cl 60%, Na 23% |
| 92.0 | 108.7 | A | 21.5 | 0.5 | 1 7 92 | Cl 66%, Na 17% |
| 93.8 | 106.7 | A | 6.48 | 0.1 | 12 16 72 | Cl 59%, Na 21%, Cs 17% |
| 94.5 | 105.9 | A | 48.0 | 1.1 | 13 21 66 | Cl 73% |
| 97.5 | 102.5 | A | 42.5 | 0.9 | 42 24 34 | Cl 73%, Na 17% |
| 98.2 | 101.8 | A | 68.8 | 1.5 | 46 3 51 | Cl 70%, Na 15% |
| 99.5 | 100.5 | A | 8.11 | 0.2 | 24 6 70 | Cl 63%, Na 22% |
| 100.5 | 99.5 | A | 80.5 | 1.8 | 77 4 18 | Cl 63%, Na 24% |
| 102.0 | 98.0 | A | 32.0 | 0.7 | 80 3 17 | Cl 63%, Na 29% |
| 103.6 | 96.5 | A | 30.8 | 0.7 | 15 79 6 | Cl 67%, Na 19% |
| 104.9 | 95.3 | A | 3.01 | 0.1 | 12 47 41 | Cl 62%, Na 26% |
| 106.0 | 94.4 | A | 4.22 | 0.1 | 26 2 72 | Cl 72%, Na 21% |
| 109.3 | 91.5 | A | 20.0 | 0.4 | 69 1 30 | Cl 65%, Na 26% |
| 109.8 | 91.1 | A | 8.74 | 0.2 | 46 48 6 | Cl 82% |
| 111.0 | 90.1 | A | 5.14 | 0.1 | 1 96 3 | Cl 64%, Na 27% |
| 111.9 | 89.4 | A | 14.6 | 0.3 | 35 56 9 | Cl 70%, Na 19% |
| 114.1 | 87.6 | A | 21.8 | 0.5 | 92 6 2 | Cl 73%, Na 20% |
| 115.4 | 86.7 | A | 6.40 | 0.1 | 0 47 53 | Cl 70%, Na 23% |
| 118.2 | 84.6 | A | 11.8 | 0.3 | 4 86 10 | Cl 73%, Na 22% |
| 118.6 | 84.3 | A | 35.9 | 0.8 | 71 10 19 | Cl 65%, Na 24% |
| 119.8 | 83.5 | A | 11.2 | 0.2 | 18 46 36 | Cl 72%, Na 19% |
| 120.8 | 82.8 | A | 66.5 | 1.5 | 18 55 27 | Cl 72%, Na 18% |
| 123.7 | 80.8 | A | 28.1 | 0.6 | 2 22 76 | Cl 68%, Na 27% |
| 125.0 | 80.0 | A | 20.8 | 0.5 | 39 55 6 | Cl 73%, Na 21% |
| 126.6 | 79.0 | A | 36.3 | 0.8 | 39 49 12 | Cl 79% |
| 129.6 | 77.1 | A | 21.5 | 0.5 | 67 24 9 | Cl 79% |
| 129.9 | 77.0 | A | 80.9 | 1.8 | 82 0 17 | Cl 75%, Na 18% |
| 130.7 | 76.5 | A | 12.2 | 0.3 | 92 7 1 | Cl 76%, Na 17% |
| 133.2 | 75.1 | A | 32.5 | 0.7 | 32 0 67 | Cl 74%, Na 17% |
| 136.9 | 73.1 | A | 21.5 | 0.5 | 32 63 5 | Cl 77% |
| 139.1 | 71.9 | A | 23.3 | 0.5 | 87 0 12 | Cl 75%, Na 18% |
| 140.1 | 71.4 | A | 82.1 | 1.8 | 100 0 0 | Cl 86% |
| 141.7 | 70.6 | A | 13.9 | 0.3 | 0 0 100 | Cl 66%, Na 30% |
| 143.6 | 69.6 | A | 0.703 | 0.0 | 14 85 1 | Cl 72%, Na 24% |
| 144.5 | 69.2 | A | 37.2 | 0.8 | 58 17 25 | Cl 74% |
| 146.6 | 68.2 | A | 15.6 | 0.3 | 84 15 1 | Cl 72%, Na 22% |
| 148.3 | 67.4 | A | 36.6 | 0.8 | 41 9 50 | Cl 76%, Na 16% |
| 149.7 | 66.8 | A | 119 | 2.6 | 100 0 0 | Cl 69%, Na 24% |
| 152.3 | 65.7 | A | 3.17 | 0.1 | 65 32 3 | Cl 89% |
| 152.6 | 65.5 | A | 45.4 | 1.0 | 9 23 68 | Cl 67%, Na 30% |
| 156.6 | 63.8 | A | 17.2 | 0.4 | 6 1 93 | Cl 81% |
| 158.2 | 63.2 | A | 54.5 | 1.2 | 18 76 5 | Cl 79% |
| 160.4 | 62.3 | A | 9.39 | 0.2 | 81 2 17 | Cl 70%, Na 27% |
| 161.9 | 61.8 | A | 46.5 | 1.0 | 80 0 20 | Cl 54%, Na 44% |
| 163.4 | 61.2 | A | 97.6 | 2.2 | 1 4 95 | Cl 80% |
| 165.7 | 60.4 | A | 111 | 2.5 | 44 7 49 | Cl 70%, Na 25% |
| 167.6 | 59.7 | A | 76.3 | 1.7 | 59 0 41 | Cl 67%, Na 29% |
| 169.5 | 59.0 | A | 62.3 | 1.4 | 41 0 58 | Cl 66%, Na 32% |
| 169.7 | 58.9 | A | 0.558 | 0.0 | 0 38 61 | Cl 56%, Na 41% |
| 174.1 | 57.4 | A | 87.8 | 1.9 | 55 23 22 | Cl 61%, Na 33% |
| 174.4 | 57.3 | A | 143 | 3.2 | 4 76 20 | Cl 54%, Na 42% |
| 177.9 | 56.2 | A | 83.7 | 1.9 | 45 31 24 | Cl 63%, Na 30% |
| 182.2 | 54.9 | A | 3.00 | 0.1 | 43 3 54 | Cl 62%, Na 17%, Ga 16% |
| 186.6 | 53.6 | A | 63.5 | 1.4 | 11 54 34 | Cl 57%, Na 38% |
| 188.7 | 53.0 | A | 66.9 | 1.5 | 59 30 10 | Na 69%, Cl 30% |
| 190.7 | 52.4 | A | 158 | 3.5 | 19 63 18 | Na 67%, Cl 31% |
| 193.4 | 51.7 | A | 40.2 | 0.9 | 85 9 5 | Na 49%, Cl 46% |
| 195.5 | 51.2 | A | 65.7 | 1.5 | 0 99 1 | Cl 67%, Na 24% |
| 198.6 | 50.4 | A | 19.0 | 0.4 | 59 9 32 | Cl 46%, Na 43% |
| 199.4 | 50.2 | A | 28.1 | 0.6 | 54 23 24 | Na 52%, Cl 45% |
| 202.8 | 49.3 | A | 125 | 2.8 | 18 71 12 | Na 65%, Cl 32% |
| 204.1 | 49.0 | A | 65.7 | 1.5 | 47 2 51 | Na 55%, Cl 39% |
| 207.8 | 48.1 | A | 117 | 2.6 | 1 48 51 | Na 61%, Cl 37% |
| 211.7 | 47.2 | A | 127 | 2.8 | 3 86 11 | Na 59%, Cl 39% |
| 218.2 | 45.8 | A | 57.3 | 1.3 | 0 21 79 | Cl 60%, Na 32% |
| 218.9 | 45.7 | A | 16.8 | 0.4 | 0 55 45 | Na 59%, Cl 39% |
| 220.8 | 45.3 | A | 31.7 | 0.7 | 1 74 26 | Cl 51%, Na 44% |
| 228.8 | 43.7 | A | 112 | 2.5 | 0 5 94 | Na 62%, Cl 36% |
| 237.0 | 42.2 | A | 148 | 3.3 | 1 32 67 | Cl 62%, Ga 29%; stretches Ga–Cl |
| 248.3 | 40.3 | A | 107 | 2.4 | 4 64 32 | Na 61%, Cl 39% |
| 263.2 | 38.0 | A | 10.3 | 0.2 | 3 79 17 | Cl 89%; stretches Cu–Cl |
| 283.1 | 35.3 | A | 171 | 3.8 | 2 77 21 | Cl 49%, Ga 43%; stretches Ga–Cl |
| 286.7 | 34.9 | A | 31.5 | 0.7 | 41 30 29 | Cl 62%, Cu 34%; stretches Cu–Cl out of phase |
| 300.9 | 33.2 | A | 174 | 3.8 | 70 28 2 | Li 87% |
| 373.2 | 26.8 | A | 183 | 4.0 | 7 41 52 | Li 91% |
| 400.1 | 25.0 | A | 175 | 3.9 | 11 38 50 | Li 91% |

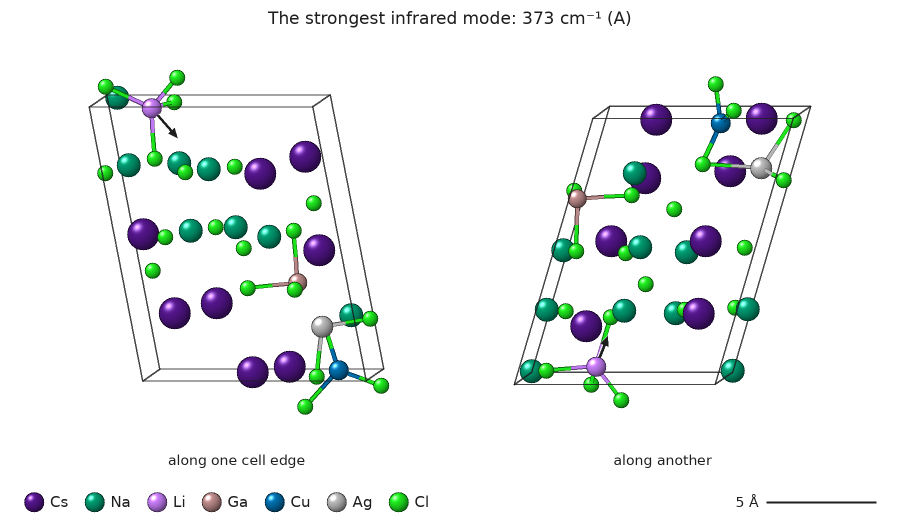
The strongest infrared mode of polymorph F2 of Cs8Na8LiGaCuAgCl20, at 373 cm⁻¹ (A). Its kinetic energy and motion: Li 91%. The arrows give the atoms' displacements, much enlarged and seen along two edges of the cell. Those under 15% of the largest are left out.

## The spectrum

A line's oscillator tensor is S(αβ) = 4π(e²/4πε₀) p(α) p(β)/V, with e²/4πε₀ = 14.400 eV Å and V = 1162.43 Å³, times 521.47² to put it in cm⁻². With ε∞, from the permittivity's run, in the last row:

| cm⁻¹ | S xx | yy | zz | yz | xz | xy |
| --- | --- | --- | --- | --- | --- | --- |
| 25.7 | 0 | 52 | 35 | 43 | 0 | 0 |
| 27.6 | 109 | 15 | 0 | 0 | -1 | 41 |
| 32.2 | 138 | 50 | 12 | 25 | -41 | -83 |
| 34.3 | 201 | 3 | 38 | 10 | 88 | 23 |
| 36.2 | 65 | 27 | 23 | 25 | -38 | -42 |
| 38.9 | 71 | 1 | 39 | -5 | 53 | -6 |
| 41.5 | 5 | 1 | 80 | 10 | 19 | 3 |
| 41.9 | 30 | 4 | 3 | -3 | -9 | 11 |
| 44.2 | 264 | 24 | 28 | 26 | -86 | -79 |
| 44.9 | 219 | 27 | 22 | 25 | 70 | 77 |
| 46.4 | 168 | 5 | 15 | 8 | 50 | 28 |
| 48.6 | 21 | 17 | 15 | -16 | 18 | -19 |
| 48.9 | 26 | 57 | 1 | -6 | -4 | 39 |
| 50.1 | 94 | 21 | 0 | 0 | 1 | 44 |
| 52.3 | 37 | 1 | 65 | -7 | 49 | -6 |
| 52.9 | 19 | 29 | 2 | -7 | 6 | -23 |
| 54.1 | 71 | 43 | 1 | 7 | 8 | 55 |
| 54.9 | 90 | 109 | 32 | 59 | -53 | -99 |
| 56.1 | 355 | 179 | 1 | 16 | 23 | 252 |
| 56.8 | 48 | 0 | 3 | -1 | 13 | -3 |
| 57.8 | 83 | 276 | 122 | -184 | -101 | 152 |
| 59.5 | 28 | 60 | 49 | -54 | -37 | 41 |
| 61.6 | 206 | 1 | 25 | -4 | 72 | -12 |
| 62.1 | 264 | 15 | 102 | 39 | 164 | 62 |
| 63.5 | 38 | 79 | 20 | 40 | -28 | -55 |
| 65.3 | 96 | 0 | 11 | 1 | -32 | -3 |
| 67.3 | 36 | 0 | 101 | -3 | 60 | -2 |
| 68.1 | 127 | 7 | 104 | -27 | -115 | 30 |
| 70.5 | 493 | 84 | 1 | -8 | 18 | -204 |
| 72.5 | 741 | 511 | 849 | 659 | -793 | -615 |
| 74.1 | 579 | 0 | 483 | 11 | 529 | 13 |
| 75.1 | 43 | 49 | 50 | 50 | 47 | 46 |
| 76.7 | 1527 | 256 | 512 | -362 | 884 | -626 |
| 78.7 | 130 | 346 | 428 | 385 | 236 | 212 |
| 80.0 | 103 | 140 | 104 | -121 | 103 | -120 |
| 81.2 | 5 | 108 | 9 | 30 | -6 | -23 |
| 82.9 | 76 | 72 | 4 | -16 | 17 | -74 |
| 83.9 | 1558 | 750 | 579 | 659 | -949 | -1081 |
| 87.1 | 116 | 1357 | 811 | 1049 | -307 | -397 |
| 87.7 | 63 | 13 | 48 | 25 | -55 | -29 |
| 90.2 | 36 | 0 | 358 | -4 | 113 | -1 |
| 90.5 | 182 | 833 | 438 | 604 | 283 | 390 |
| 92.0 | 11 | 62 | 861 | 231 | 99 | 27 |
| 93.8 | 33 | 44 | 204 | 95 | 83 | 38 |
| 94.5 | 265 | 440 | 1380 | 779 | 604 | 341 |
| 97.5 | 773 | 450 | 621 | -529 | 693 | -590 |
| 98.2 | 1365 | 83 | 1537 | 356 | -1449 | -336 |
| 99.5 | 84 | 22 | 246 | 74 | 144 | 43 |
| 100.5 | 2702 | 154 | 642 | -314 | 1317 | -645 |
| 102.0 | 1118 | 41 | 232 | -97 | 509 | -213 |
| 103.6 | 196 | 1054 | 87 | -302 | -130 | 454 |
| 104.9 | 16 | 61 | 54 | -57 | 29 | -31 |
| 106.0 | 48 | 3 | 132 | 20 | 79 | 12 |
| 109.3 | 599 | 6 | 264 | -40 | -398 | 61 |
| 109.8 | 173 | 183 | 23 | -65 | 64 | -178 |
| 111.0 | 1 | 215 | 7 | -37 | 3 | -17 |
| 111.9 | 225 | 355 | 55 | 140 | 112 | 283 |
| 114.1 | 870 | 54 | 21 | -33 | 135 | -216 |
| 115.4 | 1 | 129 | 148 | -138 | -12 | 11 |
| 118.2 | 21 | 440 | 52 | -151 | 33 | -96 |
| 118.6 | 1103 | 154 | 302 | -216 | 577 | -412 |
| 119.8 | 88 | 224 | 173 | -197 | 124 | -141 |
| 120.8 | 524 | 1594 | 770 | -1108 | 635 | -914 |
| 123.7 | 23 | 268 | 931 | -499 | 145 | -78 |
| 125.0 | 352 | 496 | 54 | 163 | 138 | 418 |
| 126.6 | 612 | 770 | 196 | -389 | 347 | -686 |
| 129.6 | 623 | 227 | 82 | 136 | -226 | -376 |
| 129.9 | 2898 | 16 | 599 | -99 | -1318 | 217 |
| 130.7 | 485 | 35 | 7 | -16 | -60 | 131 |
| 133.2 | 458 | 4 | 949 | -61 | 659 | -42 |
| 136.9 | 302 | 583 | 48 | 167 | 120 | 419 |
| 139.1 | 886 | 5 | 122 | -25 | -329 | 67 |
| 140.1 | 3553 | 3 | 8 | -5 | 166 | -99 |
| 141.7 | 1 | 1 | 600 | 30 | -30 | -1 |
| 143.6 | 4 | 26 | 0 | -3 | -1 | 11 |
| 144.5 | 936 | 272 | 406 | -332 | 617 | -505 |
| 146.6 | 569 | 104 | 4 | 21 | -49 | -243 |
| 148.3 | 658 | 144 | 787 | -336 | -719 | 307 |
| 149.7 | 5156 | 5 | 6 | 5 | -177 | -159 |
| 152.3 | 89 | 44 | 5 | 14 | 21 | 63 |
| 152.6 | 185 | 450 | 1334 | -775 | 497 | -289 |
| 156.6 | 46 | 8 | 693 | 73 | -179 | -19 |
| 158.2 | 433 | 1803 | 130 | -483 | 237 | -883 |
| 160.4 | 331 | 9 | 68 | -25 | 150 | -55 |
| 161.9 | 1613 | 1 | 406 | 16 | -810 | -31 |
| 163.4 | 25 | 178 | 4036 | -847 | -316 | 66 |
| 165.7 | 2107 | 331 | 2377 | -887 | 2238 | -835 |
| 167.6 | 1948 | 3 | 1362 | -67 | -1629 | 81 |
| 169.5 | 1116 | 10 | 1577 | -127 | -1327 | 107 |
| 169.7 | 0 | 9 | 15 | 12 | -1 | -1 |
| 174.1 | 2086 | 888 | 838 | -862 | -1322 | 1361 |
| 174.4 | 256 | 4717 | 1255 | -2433 | -566 | 1098 |
| 177.9 | 1633 | 1142 | 861 | 991 | -1186 | -1365 |
| 182.2 | 56 | 4 | 70 | 17 | -63 | -15 |
| 186.6 | 305 | 1502 | 952 | 1196 | 538 | 677 |
| 188.7 | 1728 | 886 | 293 | -509 | 711 | -1237 |
| 190.7 | 1284 | 4315 | 1256 | 2328 | 1270 | 2354 |
| 193.4 | 1493 | 160 | 94 | 123 | -374 | -489 |
| 195.5 | 14 | 2822 | 19 | -231 | -16 | 196 |
| 198.6 | 487 | 73 | 263 | 139 | 358 | 189 |
| 199.4 | 655 | 276 | 290 | 283 | 436 | 425 |
| 202.8 | 957 | 3849 | 642 | -1572 | -784 | 1919 |
| 204.1 | 1343 | 49 | 1461 | -267 | -1401 | 256 |
| 207.8 | 38 | 2427 | 2606 | -2515 | -317 | 306 |
| 211.7 | 189 | 4735 | 598 | -1683 | -336 | 945 |
| 218.2 | 10 | 511 | 1969 | 1003 | 138 | 70 |
| 218.9 | 0 | 404 | 327 | 364 | 0 | 0 |
| 220.8 | 7 | 1012 | 356 | 601 | 50 | 84 |
| 228.8 | 19 | 256 | 4580 | 1083 | 292 | 69 |
| 237.0 | 76 | 2049 | 4297 | 2967 | 572 | 395 |
| 248.3 | 198 | 2979 | 1482 | 2101 | 542 | 768 |
| 263.2 | 15 | 354 | 76 | -164 | 34 | -74 |
| 283.1 | 141 | 5753 | 1535 | -2972 | 465 | -900 |
| 286.7 | 562 | 415 | 391 | -403 | -469 | 483 |
| 300.9 | 5318 | 2108 | 118 | 498 | -792 | -3348 |
| 373.2 | 556 | 3297 | 4096 | -3675 | -1509 | 1354 |
| 400.1 | 856 | 2918 | 3833 | 3345 | 1811 | 1581 |
| ε∞ | 2.622 | 2.645 | 2.636 | -0.032 | 0.005 | -0.015 |

Each line is a damped oscillator, which adds S/(ω₀² − ω² − iγω) to ε∞. A harmonic calculation gives no γ, so for drawing and tabulating the curves it is set to 3 cm⁻¹ plus 2% of ω₀, which is a setting and not a result. The peaks' heights rest on that, and their areas don't. With the complex index N = √ε, the reflectivity at normal incidence is |(N − 1)/(N + 1)|² and the absorption coefficient is 4πω Im N, with ω in cm⁻¹. Where a line is strong enough for its longitudinal frequency to lie well above it compared with the damping, the real part of the permittivity along its polarisation is negative over much of the range between the two, so light of that polarisation is strongly reflected there (a reststrahlen band), with a peak reflectivity that depends on the assumed damping. The permittivity has off-diagonal entries, which mix the polarisations, so these curves from its diagonal are approximate.

| cm⁻¹ | ε xx (real, imaginary) | ε yy (real, imaginary) | ε zz (real, imaginary) | Reflectivity along x, y, z (%) | Mean absorption (cm⁻¹) |
| --- | --- | --- | --- | --- | --- |
| 5 | 7.51, 0.02 | 5.60, 0.01 | 5.89, 0.01 | 21.7 16.5 17.4 | 0.189 |
| 10 | 7.61, 0.05 | 5.64, 0.02 | 5.93, 0.02 | 21.9 16.6 17.5 | 0.823 |
| 15 | 7.79, 0.10 | 5.72, 0.05 | 6.01, 0.04 | 22.3 16.8 17.7 | 2.22 |
| 20 | 8.12, 0.19 | 5.88, 0.10 | 6.14, 0.08 | 23.1 17.3 18.1 | 5.93 |
| 25 | 8.82, 0.62 | 6.06, 0.64 | 6.29, 0.43 | 24.7 18.0 18.5 | 33.6 |
| 30 | 8.72, 1.33 | 5.78, 0.39 | 6.28, 0.25 | 24.8 17.1 18.5 | 44.7 |
| 35 | 7.41, 2.50 | 5.70, 0.41 | 6.33, 0.61 | 23.0 16.8 18.7 | 96.9 |
| 40 | 8.02, 1.52 | 5.95, 0.27 | 6.38, 0.76 | 23.4 17.5 18.9 | 79.3 |
| 45 | 7.41, 3.80 | 6.23, 0.60 | 6.17, 0.66 | 24.9 18.4 18.3 | 175 |
| 50 | 7.15, 1.92 | 6.41, 0.86 | 6.61, 0.51 | 21.8 19.1 19.4 | 131 |
| 55 | 7.99, 2.98 | 6.64, 2.02 | 6.94, 0.78 | 24.7 20.7 20.4 | 243 |
| 60 | 7.68, 2.43 | 5.15, 1.35 | 7.07, 1.11 | 23.5 16.0 20.9 | 236 |
| 65 | 7.80, 2.30 | 5.93, 0.80 | 7.68, 1.18 | 23.6 17.7 22.4 | 214 |
| 70 | 9.53, 4.32 | 7.15, 1.50 | 8.81, 2.43 | 28.9 21.4 25.7 | 401 |
| 75 | 7.06, 6.71 | 6.54, 2.23 | 6.47, 4.46 | 29.9 20.8 24.7 | 760 |
| 80 | 4.95, 4.06 | 6.45, 2.92 | 5.77, 3.15 | 21.7 21.7 20.8 | 686 |
| 85 | 3.94, 4.76 | 6.07, 4.48 | 6.99, 3.85 | 22.9 24.2 24.3 | 933 |
| 90 | 5.93, 2.61 | 3.67, 4.18 | 6.93, 5.59 | 20.0 20.9 27.5 | 939 |
| 95 | 8.68, 4.44 | 3.58, 2.80 | 4.13, 7.05 | 27.8 15.8 29.8 | 1133 |
| 100 | 4.75, 10.16 | 3.93, 2.37 | 0.43, 5.94 | 36.7 15.0 32.1 | 1690 |
| 105 | 1.12, 4.05 | 3.15, 2.54 | 1.17, 2.24 | 22.9 14.2 12.9 | 1203 |
| 110 | 3.40, 3.41 | 4.24, 2.02 | 2.54, 1.57 | 17.8 14.8 9.1 | 825 |
| 115 | 4.00, 3.43 | 4.63, 2.07 | 3.83, 1.51 | 18.6 15.9 12.4 | 792 |
| 120 | 4.16, 3.83 | 4.28, 4.16 | 4.15, 2.88 | 20.1 21.2 17.0 | 1234 |
| 125 | 5.76, 3.89 | 2.54, 3.19 | 2.97, 2.60 | 22.4 16.5 14.2 | 1229 |
| 130 | 4.11, 7.35 | 2.19, 1.65 | 3.44, 2.37 | 30.6 8.7 14.0 | 1416 |
| 135 | 3.73, 4.31 | 3.21, 1.18 | 3.00, 1.86 | 21.3 9.7 11.2 | 1035 |
| 140 | 3.26, 7.44 | 3.38, 0.92 | 4.07, 1.69 | 31.3 9.7 13.5 | 1301 |
| 145 | 2.85, 5.61 | 4.01, 1.06 | 4.33, 1.97 | 26.1 12.1 14.9 | 1237 |
| 150 | 0.08, 8.07 | 4.52, 1.15 | 4.73, 2.49 | 38.4 13.8 17.1 | 1773 |
| 155 | -0.12, 3.27 | 4.96, 1.71 | 4.74, 2.87 | 26.0 16.1 18.1 | 1502 |
| 160 | 2.00, 3.78 | 4.05, 2.12 | 6.04, 4.08 | 19.7 14.6 23.3 | 1588 |
| 165 | 1.66, 5.24 | 4.93, 1.66 | 2.81, 7.38 | 26.4 15.9 31.6 | 2314 |
| 170 | -0.46, 4.58 | 6.38, 2.57 | 0.19, 4.90 | 32.1 20.9 29.8 | 2580 |
| 175 | -0.61, 4.02 | 3.95, 5.93 | 0.19, 3.59 | 31.7 26.6 25.1 | 3001 |
| 180 | -0.85, 2.46 | 2.88, 2.93 | 0.52, 1.95 | 31.7 15.5 14.5 | 2235 |
| 185 | 0.75, 2.12 | 4.89, 3.32 | 1.79, 1.81 | 14.0 19.6 9.2 | 1701 |
| 190 | 0.28, 3.44 | 3.76, 5.79 | 1.63, 2.18 | 23.9 26.2 11.6 | 2587 |
| 195 | -0.61, 2.52 | 1.94, 4.80 | 1.90, 1.44 | 28.7 24.2 7.3 | 2478 |
| 200 | -0.28, 2.27 | 2.32, 3.97 | 2.76, 1.91 | 24.3 20.1 10.9 | 2301 |
| 205 | -1.08, 1.97 | 1.41, 4.47 | 2.37, 2.98 | 35.9 23.9 15.5 | 2933 |
| 210 | -0.69, 0.81 | 0.69, 4.86 | 1.22, 2.56 | 40.8 27.7 14.8 | 2892 |
| 215 | -0.19, 0.43 | -0.93, 2.98 | 1.86, 1.96 | 32.2 32.7 10.1 | 2385 |
| 220 | 0.24, 0.27 | -0.36, 2.09 | 1.53, 2.29 | 10.9 24.9 12.4 | 1976 |
| 225 | 0.55, 0.20 | 0.12, 1.11 | 2.27, 2.22 | 2.5 14.7 11.7 | 1424 |
| 230 | 0.80, 0.17 | 0.91, 0.93 | 1.00, 3.29 | 0.5 4.5 19.7 | 1578 |
| 235 | 1.00, 0.16 | 1.45, 1.36 | 0.94, 2.84 | 0.2 6.5 17.5 | 1589 |
| 240 | 1.14, 0.15 | 1.01, 1.22 | -0.45, 2.00 | 0.2 6.3 26.0 | 1732 |
| 245 | 1.30, 0.16 | 1.57, 1.31 | 0.25, 1.14 | 0.5 6.2 12.5 | 1267 |
| 250 | 1.35, 0.17 | 0.67, 1.55 | 0.17, 1.00 | 0.7 10.6 13.4 | 1507 |
| 255 | 1.47, 0.11 | 0.87, 0.64 | 0.49, 0.45 | 1.0 2.6 4.5 | 709 |
| 260 | 1.60, 0.10 | 1.35, 0.47 | 0.87, 0.29 | 1.4 1.5 0.7 | 424 |
| 265 | 1.72, 0.10 | 1.60, 0.46 | 1.13, 0.24 | 1.8 2.1 0.4 | 363 |
| 270 | 1.85, 0.11 | 1.97, 0.43 | 1.37, 0.21 | 2.4 3.3 0.8 | 317 |
| 275 | 1.99, 0.14 | 2.45, 0.69 | 1.61, 0.26 | 3.0 5.7 1.7 | 426 |
| 280 | 2.16, 0.23 | 2.76, 1.74 | 1.79, 0.55 | 3.7 10.3 3.0 | 919 |
| 285 | 2.25, 0.42 | 0.91, 2.23 | 1.35, 0.73 | 4.4 13.9 2.7 | 1562 |
| 290 | 2.28, 0.47 | 0.77, 0.94 | 1.28, 0.34 | 4.6 5.3 0.9 | 946 |
| 295 | 2.61, 0.80 | 1.26, 0.65 | 1.45, 0.18 | 6.6 2.2 1.0 | 742 |
| 300 | 2.11, 1.93 | 1.32, 0.96 | 1.58, 0.15 | 10.1 4.0 1.4 | 1338 |
| 305 | 0.82, 1.11 | 0.98, 0.57 | 1.66, 0.10 | 6.4 1.9 1.6 | 1084 |
| 310 | 1.06, 0.42 | 1.20, 0.26 | 1.75, 0.07 | 1.0 0.5 2.0 | 449 |
| 315 | 1.31, 0.21 | 1.40, 0.16 | 1.84, 0.06 | 0.7 0.8 2.3 | 239 |
| 320 | 1.48, 0.13 | 1.55, 0.11 | 1.91, 0.06 | 1.0 1.2 2.6 | 159 |
| 325 | 1.60, 0.09 | 1.66, 0.09 | 1.97, 0.05 | 1.4 1.6 2.8 | 122 |
| 330 | 1.69, 0.07 | 1.76, 0.08 | 2.04, 0.05 | 1.7 2.0 3.1 | 102 |
| 335 | 1.76, 0.05 | 1.85, 0.07 | 2.10, 0.05 | 2.0 2.3 3.4 | 91.7 |
| 340 | 1.82, 0.05 | 1.93, 0.07 | 2.16, 0.06 | 2.2 2.7 3.6 | 88.2 |
| 345 | 1.88, 0.04 | 2.01, 0.07 | 2.23, 0.07 | 2.4 3.0 3.9 | 90.9 |
| 350 | 1.93, 0.04 | 2.10, 0.08 | 2.30, 0.08 | 2.6 3.4 4.2 | 102 |
| 355 | 1.97, 0.04 | 2.19, 0.10 | 2.40, 0.11 | 2.8 3.8 4.6 | 127 |
| 360 | 2.02, 0.05 | 2.30, 0.15 | 2.52, 0.18 | 3.0 4.3 5.2 | 185 |
| 365 | 2.07, 0.07 | 2.44, 0.29 | 2.67, 0.34 | 3.2 5.0 6.0 | 334 |
| 370 | 2.10, 0.13 | 2.48, 0.66 | 2.71, 0.81 | 3.4 5.8 7.0 | 767 |
| 375 | 2.02, 0.15 | 1.89, 0.80 | 1.96, 0.99 | 3.1 4.2 5.2 | 1074 |
| 380 | 2.03, 0.08 | 1.80, 0.38 | 1.84, 0.46 | 3.1 2.6 2.9 | 538 |
| 385 | 2.08, 0.06 | 1.97, 0.23 | 2.04, 0.29 | 3.3 2.9 3.3 | 329 |
| 390 | 2.13, 0.07 | 2.13, 0.24 | 2.23, 0.30 | 3.5 3.6 4.1 | 340 |
| 395 | 2.17, 0.12 | 2.25, 0.42 | 2.37, 0.54 | 3.7 4.4 5.1 | 585 |
| 400 | 2.10, 0.21 | 1.98, 0.71 | 2.01, 0.92 | 3.5 4.1 5.0 | 1066 |
| 405 | 2.02, 0.12 | 1.68, 0.41 | 1.61, 0.52 | 3.1 2.2 2.3 | 682 |
| 410 | 2.06, 0.06 | 1.77, 0.19 | 1.71, 0.24 | 3.2 2.1 1.9 | 309 |
| 415 | 2.09, 0.03 | 1.86, 0.10 | 1.82, 0.13 | 3.3 2.4 2.3 | 170 |
| 420 | 2.12, 0.02 | 1.93, 0.07 | 1.91, 0.08 | 3.5 2.7 2.6 | 111 |
| 425 | 2.14, 0.02 | 1.99, 0.05 | 1.97, 0.06 | 3.6 2.9 2.8 | 80.1 |
| 430 | 2.16, 0.02 | 2.03, 0.04 | 2.02, 0.04 | 3.6 3.1 3.0 | 62.2 |
| 435 | 2.18, 0.01 | 2.07, 0.03 | 2.06, 0.04 | 3.7 3.2 3.2 | 50.6 |
| 440 | 2.20, 0.01 | 2.10, 0.03 | 2.09, 0.03 | 3.8 3.3 3.3 | 42.6 |
| 445 | 2.21, 0.01 | 2.12, 0.02 | 2.12, 0.02 | 3.8 3.5 3.4 | 36.8 |
| 450 | 2.23, 0.01 | 2.14, 0.02 | 2.14, 0.02 | 3.9 3.6 3.6 | 32.4 |
| 455 | 2.24, 0.01 | 2.16, 0.02 | 2.17, 0.02 | 3.9 3.6 3.6 | 29.0 |
| 460 | 2.25, 0.01 | 2.18, 0.02 | 2.19, 0.02 | 4.0 3.7 3.7 | 26.2 |
| 465 | 2.26, 0.01 | 2.20, 0.01 | 2.20, 0.01 | 4.0 3.8 3.8 | 24.0 |
| 470 | 2.27, 0.01 | 2.22, 0.01 | 2.22, 0.01 | 4.1 3.9 3.9 | 22.1 |

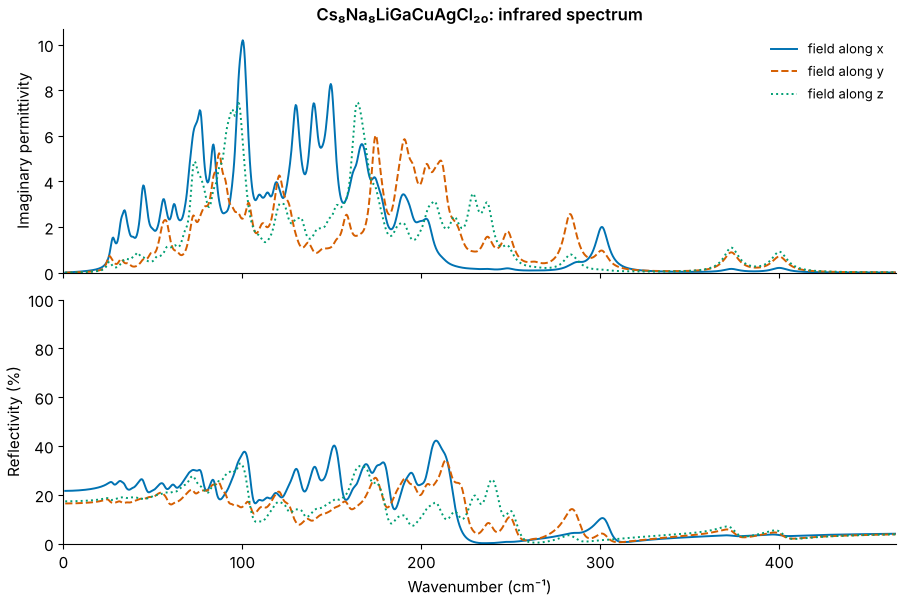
The imaginary permittivity (top) and the reflectivity at normal incidence (bottom) of polymorph F2 of Cs8Na8LiGaCuAgCl20, for light polarised along each Cartesian axis. Each line has an assumed width of 3 cm⁻¹ plus 2% of its frequency.

Without damping, the widest bands of negative permittivity are 204–211 cm⁻¹ along x; 212–217 cm⁻¹ along y; 237–244 cm⁻¹ along z.

## Error bars

The whole strength is 4522 ± 9 km/mol per formula unit. Worked out again, it changes by 8.0 with the Born charges raised by the program's estimate of their error. With the field's response in HSE06 instead it is 4616 km/mol per formula unit, which the error bar leaves out.

The error bars are numerical, and rounded up. They leave out the functional's own error, which is usually the larger, and all effects of temperature.

## Limits

Widths are assumed. Overtones, combinations, free carriers and the shifts that a powder's grains cause are left out.
